# Infrared spectrum and reflectivity: PoGeO3, polymorph S7

The nominal charges in PoGeO3 are Po +2, Ge +4 and O -2.

## The lines

A vibration absorbs infrared light if it moves charge. Its dipole p is the sum over the atoms of the Born charge times the mass-weighted eigenvector over the root of the mass. The modes are from r²SCAN+rVV10 and the Born charges from r²SCAN, both in our DFT code. A line's strength, averaged over directions, is 974.88 |p|² in km/mol of cells, with p in e/√amu. For the strongest, at 530 cm⁻¹ (Bu), that is 974.88 × 5.32910 = 5195.2 km/mol, or 1298.8 for each of the cell's 4 formula units.

| cm⁻¹ | µm | Symmetry | Strength (km/mol per formula unit) | Share of all (%) | Share along x, y, z (%) | Kinetic energy and motion |
| --- | --- | --- | --- | --- | --- | --- |
| 33.6 | 297.8 | Bu (⊥ b) | 259 | 4.5 | 16 0 84 | Po 72%, Ge 18% |
| 94.5 | 105.8 | Bu (⊥ b) | 69.7 | 1.2 | 5 0 95 | Po 82% |
| 102.1 | 97.9 | Bu (⊥ b) | 23.0 | 0.4 | 5 0 95 | Po 57%, Ge 27%, O 15% |
| 105.2 | 95.0 | Au (∥ b) | 39.4 | 0.7 | 0 100 0 | Po 45%, Ge 32%, O 22% |
| 131.1 | 76.3 | Au (∥ b) | 69.4 | 1.2 | 0 100 0 | Po 88% |
| 141.2 | 70.8 | Bu (⊥ b) | 102 | 1.8 | 89 0 11 | Ge 44%, Po 31%, O 25% |
| 195.3 | 51.2 | Bu (⊥ b) | 386 | 6.7 | 82 0 18 | Ge 48%, O 27%, Po 25% |
| 209.2 | 47.8 | Bu (⊥ b) | 70.1 | 1.2 | 52 0 48 | O 94% |
| 251.3 | 39.8 | Au (∥ b) | 0.278 | 0.0 | 0 100 0 | O 90% |
| 276.8 | 36.1 | Bu (⊥ b) | 548 | 9.5 | 26 0 74 | O 65%, Ge 35% |
| 286.8 | 34.9 | Bu (⊥ b) | 127 | 2.2 | 97 0 3 | O 54%, Ge 46% |
| 301.2 | 33.2 | Au (∥ b) | 4.08 | 0.1 | 0 100 0 | Ge 77%, O 21% |
| 358.9 | 27.9 | Bu (⊥ b) | 543 | 9.4 | 2 0 98 | O 60%, Ge 37% |
| 374.1 | 26.7 | Au (∥ b) | 1129 | 19.6 | 0 100 0 | O 71%, Ge 28% |
| 397.7 | 25.1 | Au (∥ b) | 123 | 2.1 | 0 100 0 | O 96% |
| 422.1 | 23.7 | Bu (⊥ b) | 132 | 2.3 | 34 0 66 | O 78%, Ge 22%; stretches Ge–O |
| 423.0 | 23.6 | Bu (⊥ b) | 228 | 3.9 | 5 0 95 | O 92%; stretches Ge–O |
| 494.5 | 20.2 | Au (∥ b) | 7.67 | 0.1 | 0 100 0 | O 98%; stretches Ge–O |
| 514.5 | 19.4 | Au (∥ b) | 37.1 | 0.6 | 0 100 0 | O 97%; stretches Ge–O |
| 530.4 | 18.9 | Bu (⊥ b) | 1299 | 22.5 | 100 0 0 | O 73%, Ge 27%; stretches Ge–O |
| 550.6 | 18.2 | Au (∥ b) | 204 | 3.5 | 0 100 0 | O 87%; stretches Ge–O |
| 564.5 | 17.7 | Bu (⊥ b) | 244 | 4.2 | 34 0 66 | O 87%; stretches Ge–O |
| 588.2 | 17.0 | Bu (⊥ b) | 108 | 1.9 | 32 0 68 | O 91%; stretches Ge–O |
| 631.1 | 15.8 | Au (∥ b) | 3.59 | 0.1 | 0 100 0 | O 99%; stretches Ge–O |
| 642.9 | 15.6 | Bu (⊥ b) | 6.49 | 0.1 | 2 0 98 | O 94%; stretches Ge–O |
| 678.9 | 14.7 | Au (∥ b) | 7.77 | 0.1 | 0 100 0 | O 99%; stretches Ge–O |
| 726.6 | 13.8 | Au (∥ b) | 0.428 | 0.0 | 0 100 0 | O 96%; stretches Ge–O |

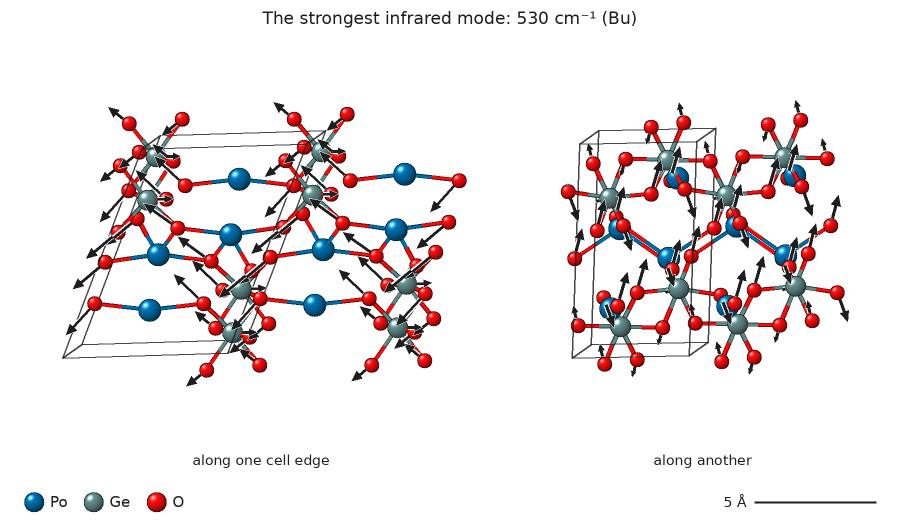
The strongest infrared mode of polymorph S7 of PoGeO3, at 530 cm⁻¹ (Bu). Its kinetic energy and motion: O 73%, Ge 27%; stretches Ge–O. The arrows give the atoms' displacements, much enlarged and seen along two edges of the cell. Those under 15% of the largest are left out.

## The spectrum

A line's oscillator tensor is S(αβ) = 4π(e²/4πε₀) p(α) p(β)/V, with e²/4πε₀ = 14.400 eV Å and V = 275.83 Å³, times 521.47² to put it in cm⁻². With ε∞, from the permittivity's run, in the last row:

| cm⁻¹ | S xx | yy | zz | yz | xz | xy |
| --- | --- | --- | --- | --- | --- | --- |
| 33.6 | 30561 | 0 | 158974 | 0 | 69703 | 0 |
| 94.5 | 2376 | 0 | 48636 | 0 | 10751 | 0 |
| 102.1 | 915 | 0 | 15902 | 0 | 3814 | 0 |
| 105.2 | 0 | 28828 | 0 | 0 | 0 | 0 |
| 131.1 | 0 | 50779 | 0 | 0 | 0 | 0 |
| 141.2 | 66797 | 0 | 8194 | 0 | 23395 | 0 |
| 195.3 | 232463 | 0 | 49801 | 0 | 107596 | 0 |
| 209.2 | 26783 | 0 | 24525 | 0 | -25629 | 0 |
| 251.3 | 0 | 203 | 0 | 0 | 0 | 0 |
| 276.8 | 105245 | 0 | 295649 | 0 | 176396 | 0 |
| 286.8 | 90163 | 0 | 3116 | 0 | 16763 | 0 |
| 301.2 | 0 | 2984 | 0 | 0 | 0 | 0 |
| 358.9 | 7089 | 0 | 390232 | 0 | -52598 | 0 |
| 374.1 | 0 | 826537 | 0 | 0 | 0 | 0 |
| 397.7 | 0 | 89681 | 0 | 0 | 0 | 0 |
| 422.1 | 32714 | 0 | 64038 | 0 | -45771 | 0 |
| 423.0 | 8248 | 0 | 158462 | 0 | 36153 | 0 |
| 494.5 | 0 | 5611 | 0 | 0 | 0 | 0 |
| 514.5 | 0 | 27147 | 0 | 0 | 0 | 0 |
| 530.4 | 946273 | 0 | 4409 | 0 | -64593 | 0 |
| 550.6 | 0 | 149296 | 0 | 0 | 0 | 0 |
| 564.5 | 60749 | 0 | 117494 | 0 | 84484 | 0 |
| 588.2 | 25043 | 0 | 54141 | 0 | -36822 | 0 |
| 631.1 | 0 | 2627 | 0 | 0 | 0 | 0 |
| 642.9 | 90 | 0 | 4663 | 0 | -647 | 0 |
| 678.9 | 0 | 5688 | 0 | 0 | 0 | 0 |
| 726.6 | 0 | 313 | 0 | 0 | 0 | 0 |
| ε∞ | 6.463 | 7.481 | 11.396 | 0.000 | -0.306 | 0.000 |

Each line is a damped oscillator, which adds S/(ω₀² − ω² − iγω) to ε∞. A harmonic calculation gives no γ, so for drawing and tabulating the curves it is set to 3 cm⁻¹ plus 2% of ω₀, which is a setting and not a result. The peaks' heights rest on that, and their areas don't. With the complex index N = √ε, the reflectivity at normal incidence is |(N − 1)/(N + 1)|² and the absorption coefficient is 4πω Im N, with ω in cm⁻¹. Where a line is strong enough for its longitudinal frequency to lie well above it compared with the damping, the real part of the permittivity along its polarisation is negative over much of the range between the two, so light of that polarisation is strongly reflected there (a reststrahlen band), with a peak reflectivity that depends on the assumed damping. The permittivity has off-diagonal entries, which mix the polarisations, so these curves from its diagonal are approximate.

| cm⁻¹ | ε xx (real, imaginary) | ε yy (real, imaginary) | ε zz (real, imaginary) | Reflectivity along x, y, z (%) | Mean absorption (cm⁻¹) |
| --- | --- | --- | --- | --- | --- |
| 8 | 51.99, 0.82 | 20.22, 0.02 | 178.76, 4.16 | 57.2 40.5 74.1 | 7.19 |
| 16 | 58.27, 2.40 | 20.30, 0.04 | 211.15, 12.32 | 59.1 40.5 75.9 | 39.3 |
| 24 | 77.52, 8.70 | 20.46, 0.07 | 310.90, 45.01 | 63.5 40.7 79.8 | 178 |
| 32 | 152.76, 146.31 | 20.69, 0.10 | 701.68, 760.77 | 77.5 40.9 89.2 | 2458 |
| 40 | -35.02, 18.48 | 21.01, 0.13 | -275.85, 95.71 | 86.1 41.2 96.2 | 3849 |
| 48 | -1.07, 3.97 | 21.44, 0.18 | -100.14, 20.19 | 34.9 41.6 96.2 | 2350 |
| 56 | 9.74, 1.75 | 22.02, 0.24 | -44.89, 8.58 | 27.0 42.1 94.7 | 1650 |
| 64 | 15.16, 1.08 | 22.83, 0.33 | -17.63, 5.08 | 35.0 42.8 88.3 | 1184 |
| 72 | 18.67, 0.84 | 23.99, 0.49 | 0.13, 4.07 | 39.0 43.7 27.3 | 468 |
| 80 | 21.49, 0.84 | 25.78, 0.78 | 16.12, 5.09 | 41.6 45.0 37.6 | 266 |
| 88 | 24.58, 1.36 | 28.89, 1.48 | 41.78, 15.38 | 44.2 47.1 55.2 | 533 |
| 96 | 22.97, 4.71 | 35.96, 4.32 | -29.99, 81.47 | 43.5 51.2 78.3 | 3414 |
| 104 | 24.85, 2.36 | 44.37, 44.81 | -30.34, 27.02 | 44.5 62.8 80.3 | 4030 |
| 112 | 28.68, 1.46 | 9.02, 8.14 | -8.94, 4.66 | 47.0 33.8 76.0 | 2098 |
| 120 | 33.23, 2.10 | 24.26, 5.80 | 1.25, 2.35 | 49.7 44.7 13.4 | 808 |
| 128 | 40.92, 4.43 | 45.27, 32.39 | 7.63, 1.88 | 53.4 59.9 22.8 | 1589 |
| 136 | 60.22, 20.31 | -17.07, 17.25 | 13.74, 3.50 | 60.8 73.9 34.0 | 3592 |
| 144 | -13.09, 42.81 | -0.75, 3.42 | 7.64, 6.10 | 70.4 31.5 29.2 | 4747 |
| 152 | 9.72, 6.78 | 5.17, 1.48 | 12.86, 1.61 | 32.4 16.3 32.0 | 1005 |
| 160 | 21.38, 3.78 | 8.19, 0.87 | 16.50, 1.25 | 42.0 23.4 36.7 | 478 |
| 168 | 30.29, 3.97 | 10.08, 0.61 | 19.80, 1.37 | 48.2 27.2 40.1 | 429 |
| 176 | 41.45, 6.34 | 11.43, 0.48 | 23.66, 1.96 | 53.8 29.6 43.5 | 562 |
| 184 | 62.10, 15.84 | 12.47, 0.40 | 29.70, 4.12 | 60.8 31.2 47.9 | 1103 |
| 192 | 102.00, 93.37 | 13.34, 0.36 | 40.22, 21.04 | 72.8 32.5 56.0 | 4759 |
| 200 | -62.33, 62.02 | 14.09, 0.34 | 8.01, 15.52 | 85.1 33.6 44.2 | 9121 |
| 208 | -23.58, 28.27 | 14.79, 0.34 | 17.16, 17.98 | 76.0 34.5 47.6 | 6535 |
| 216 | -19.68, 9.04 | 15.45, 0.34 | 10.60, 5.44 | 83.9 35.3 31.6 | 4886 |
| 224 | -7.79, 4.06 | 16.09, 0.36 | 17.19, 2.53 | 74.8 36.1 37.7 | 3028 |
| 232 | -0.78, 2.71 | 16.75, 0.38 | 21.79, 2.14 | 30.8 36.9 42.0 | 1571 |
| 240 | 4.41, 2.30 | 17.44, 0.42 | 26.21, 2.42 | 15.9 37.7 45.4 | 821 |
| 248 | 9.11, 2.43 | 18.17, 0.51 | 31.53, 3.34 | 26.3 38.4 48.8 | 784 |
| 256 | 14.41, 3.30 | 18.85, 0.54 | 39.33, 5.67 | 34.8 39.1 52.8 | 1013 |
| 264 | 22.22, 6.38 | 19.73, 0.57 | 53.48, 13.18 | 43.4 40.0 58.4 | 1801 |
| 272 | 35.36, 23.17 | 20.71, 0.66 | 79.29, 56.19 | 55.3 40.9 67.9 | 5609 |
| 280 | -0.53, 39.37 | 21.83, 0.78 | -41.64, 80.80 | 64.2 41.9 80.5 | 14884 |
| 288 | -18.52, 39.53 | 23.18, 0.98 | -22.71, 17.73 | 72.6 43.1 79.0 | 12971 |
| 296 | -17.13, 9.11 | 24.84, 1.51 | -6.36, 7.01 | 81.1 44.4 61.6 | 8974 |
| 304 | -8.43, 3.62 | 25.56, 2.06 | 2.81, 4.19 | 78.6 44.9 20.8 | 5383 |
| 312 | -3.72, 2.05 | 27.83, 1.77 | 9.15, 3.30 | 67.3 46.5 27.2 | 3530 |
| 320 | -0.72, 1.40 | 30.74, 2.15 | 14.60, 3.25 | 32.6 48.3 35.0 | 2259 |
| 328 | 1.47, 1.08 | 34.46, 2.88 | 20.32, 3.94 | 4.8 50.3 41.1 | 1511 |
| 336 | 3.21, 0.93 | 39.58, 4.13 | 27.66, 5.95 | 9.1 52.8 46.9 | 1613 |
| 344 | 4.75, 0.92 | 47.10, 6.47 | 39.26, 11.97 | 14.3 55.8 53.7 | 2343 |
| 352 | 6.25, 1.34 | 59.27, 11.60 | 58.99, 38.39 | 19.0 59.7 63.2 | 5016 |
| 360 | 5.98, 2.47 | 81.42, 26.19 | -12.77, 102.83 | 19.9 65.1 77.2 | 14412 |
| 368 | 6.54, 1.07 | 117.54, 90.94 | -34.95, 26.29 | 19.6 73.3 82.9 | 16066 |
| 376 | 7.80, 0.79 | -54.12, 186.67 | -17.25, 9.66 | 22.5 84.2 80.5 | 24552 |
| 384 | 8.94, 0.76 | -70.16, 48.75 | -7.21, 5.46 | 25.0 88.0 68.0 | 18977 |
| 392 | 10.09, 0.85 | -36.68, 26.57 | -0.35, 4.24 | 27.3 83.5 30.6 | 13223 |
| 400 | 11.40, 1.09 | -38.49, 25.75 | 5.70, 4.57 | 29.6 84.6 23.9 | 12681 |
| 408 | 13.10, 1.77 | -30.38, 9.49 | 12.80, 7.39 | 32.4 90.1 36.0 | 11648 |
| 416 | 15.21, 4.52 | -21.56, 5.00 | 21.77, 20.48 | 36.3 91.2 50.5 | 12654 |
| 424 | 9.48, 8.38 | -15.86, 3.24 | -9.16, 44.35 | 34.5 91.0 69.0 | 18613 |
| 432 | 9.12, 2.93 | -11.87, 2.32 | -18.73, 13.36 | 26.7 90.3 78.3 | 15396 |
| 440 | 11.38, 1.66 | -8.89, 1.78 | -10.91, 5.13 | 29.8 88.9 79.2 | 12222 |
| 448 | 13.23, 1.41 | -6.55, 1.44 | -6.22, 2.75 | 32.5 86.5 75.7 | 9980 |
| 456 | 14.99, 1.45 | -4.62, 1.22 | -3.22, 1.78 | 34.9 82.3 66.0 | 8046 |
| 464 | 16.86, 1.64 | -2.97, 1.08 | -1.10, 1.29 | 37.1 74.2 42.4 | 6090 |
| 472 | 19.03, 1.99 | -1.49, 1.02 | 0.52, 1.01 | 39.5 55.7 8.0 | 4088 |
| 480 | 21.68, 2.56 | -0.08, 1.08 | 1.85, 0.85 | 42.0 19.1 4.2 | 2698 |
| 488 | 25.11, 3.49 | 1.32, 1.43 | 2.98, 0.75 | 44.8 7.1 7.9 | 2297 |
| 496 | 29.86, 5.14 | 2.04, 2.05 | 4.00, 0.70 | 48.1 10.7 11.5 | 2692 |
| 504 | 36.89, 8.39 | 3.41, 2.24 | 4.95, 0.69 | 52.1 13.5 14.7 | 3000 |
| 512 | 48.17, 16.03 | 4.14, 4.57 | 5.89, 0.75 | 57.3 22.4 17.6 | 4934 |
| 520 | 65.94, 39.66 | 2.29, 3.66 | 6.89, 0.93 | 64.4 18.8 20.4 | 7689 |
| 528 | 47.21, 117.11 | 4.44, 2.78 | 7.81, 1.45 | 74.5 17.3 22.9 | 15874 |
| 536 | -57.58, 78.58 | 7.40, 4.26 | 8.53, 1.59 | 83.4 25.6 24.5 | 22067 |
| 544 | -44.92, 27.16 | 10.15, 10.76 | 10.20, 2.09 | 86.4 38.2 28.0 | 20116 |
| 552 | -28.94, 13.84 | -2.83, 18.90 | 12.56, 4.09 | 85.9 55.8 32.9 | 21748 |
| 560 | -19.62, 12.20 | -7.82, 7.15 | 13.50, 11.05 | 80.3 66.2 40.2 | 21254 |
| 568 | -20.03, 10.60 | -4.88, 2.93 | 1.97, 12.66 | 82.3 68.0 43.5 | 22005 |
| 576 | -16.17, 5.76 | -2.82, 1.58 | 2.23, 5.90 | 85.6 64.6 27.8 | 17489 |
| 584 | -12.44, 5.20 | -1.45, 1.01 | 4.21, 6.62 | 81.9 55.4 28.6 | 15209 |
| 592 | -12.12, 4.35 | -0.48, 0.72 | 0.38, 5.97 | 83.7 36.0 32.4 | 14947 |
| 600 | -10.18, 2.37 | 0.26, 0.55 | 1.09, 2.45 | 87.9 9.9 14.5 | 11362 |
| 608 | -8.22, 1.58 | 0.86, 0.46 | 2.55, 1.28 | 89.0 1.5 7.9 | 8930 |
| 616 | -6.71, 1.18 | 1.37, 0.41 | 3.59, 0.83 | 89.0 1.3 10.2 | 7713 |
| 624 | -5.50, 0.94 | 1.80, 0.45 | 4.37, 0.63 | 88.6 2.7 12.7 | 6975 |
| 632 | -4.50, 0.77 | 2.00, 0.53 | 4.99, 0.58 | 87.7 3.6 14.8 | 6475 |
| 640 | -3.67, 0.66 | 2.21, 0.36 | 5.38, 0.74 | 86.5 4.1 16.1 | 5906 |
| 648 | -2.97, 0.56 | 2.54, 0.27 | 5.40, 0.60 | 85.0 5.4 16.0 | 5280 |
| 656 | -2.35, 0.48 | 2.84, 0.26 | 5.73, 0.36 | 83.1 6.6 16.9 | 4647 |
| 664 | -1.81, 0.42 | 3.12, 0.29 | 6.07, 0.26 | 80.2 7.8 17.9 | 4138 |
| 672 | -1.33, 0.38 | 3.37, 0.45 | 6.35, 0.21 | 76.1 8.9 18.7 | 3735 |
| 680 | -0.90, 0.33 | 3.24, 0.63 | 6.60, 0.18 | 69.9 8.6 19.3 | 3341 |
| 688 | -0.51, 0.30 | 3.23, 0.35 | 6.81, 0.16 | 59.6 8.3 19.9 | 2513 |
| 696 | -0.16, 0.27 | 3.44, 0.21 | 7.01, 0.14 | 40.9 9.0 20.4 | 1673 |
| 704 | 0.15, 0.25 | 3.64, 0.16 | 7.18, 0.12 | 15.7 9.8 20.9 | 964 |
| 712 | 0.44, 0.22 | 3.81, 0.13 | 7.35, 0.11 | 4.4 10.4 21.3 | 654 |
| 720 | 0.71, 0.21 | 3.96, 0.13 | 7.50, 0.10 | 1.1 11.0 21.6 | 518 |
| 728 | 0.95, 0.19 | 4.08, 0.12 | 7.63, 0.10 | 0.2 11.4 22.0 | 439 |
| 736 | 1.18, 0.17 | 4.19, 0.10 | 7.76, 0.09 | 0.3 11.8 22.3 | 372 |
| 744 | 1.38, 0.16 | 4.31, 0.09 | 7.88, 0.08 | 0.8 12.2 22.5 | 324 |
| 752 | 1.58, 0.15 | 4.42, 0.08 | 7.99, 0.08 | 1.4 12.6 22.8 | 289 |
| 760 | 1.76, 0.14 | 4.52, 0.07 | 8.10, 0.07 | 2.0 13.0 23.0 | 262 |
| 768 | 1.93, 0.13 | 4.61, 0.07 | 8.20, 0.07 | 2.7 13.3 23.3 | 239 |
| 776 | 2.09, 0.12 | 4.70, 0.06 | 8.30, 0.06 | 3.3 13.6 23.5 | 220 |
| 784 | 2.24, 0.11 | 4.78, 0.06 | 8.38, 0.06 | 4.0 13.9 23.7 | 204 |
| 792 | 2.38, 0.11 | 4.86, 0.06 | 8.47, 0.06 | 4.6 14.1 23.9 | 190 |
| 800 | 2.51, 0.10 | 4.93, 0.05 | 8.55, 0.05 | 5.1 14.4 24.0 | 177 |
| 808 | 2.63, 0.10 | 5.01, 0.05 | 8.63, 0.05 | 5.7 14.6 24.2 | 166 |
| 816 | 2.75, 0.09 | 5.07, 0.05 | 8.70, 0.05 | 6.2 14.8 24.4 | 157 |
| 824 | 2.86, 0.09 | 5.14, 0.04 | 8.77, 0.05 | 6.6 15.0 24.5 | 148 |
| 832 | 2.97, 0.08 | 5.20, 0.04 | 8.84, 0.04 | 7.1 15.2 24.7 | 140 |
| 840 | 3.07, 0.08 | 5.26, 0.04 | 8.90, 0.04 | 7.5 15.4 24.8 | 133 |

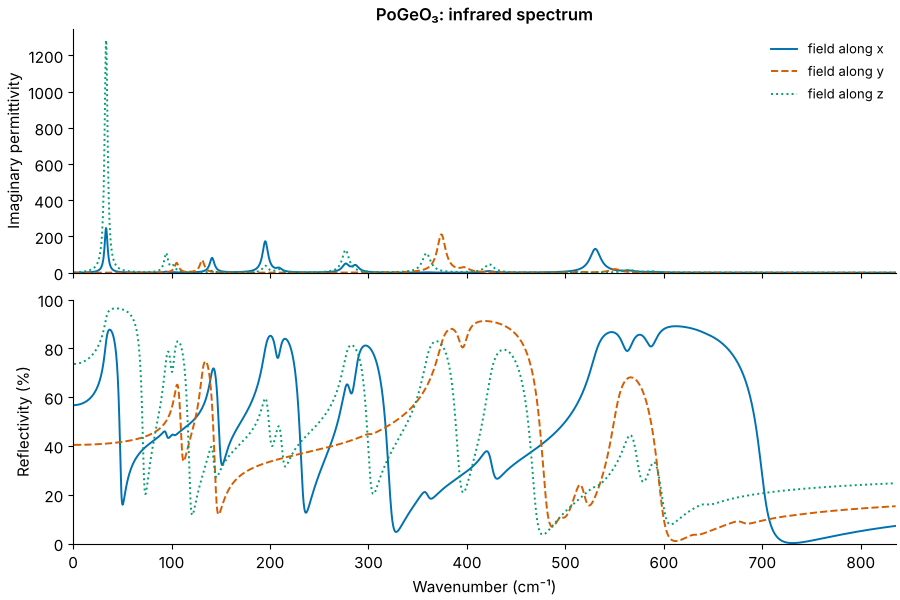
The imaginary permittivity (top) and the reflectivity at normal incidence (bottom) of polymorph S7 of PoGeO3, for light polarised along each Cartesian axis. Each line has an assumed width of 3 cm⁻¹ plus 2% of its frequency.

Without damping, the widest bands of negative permittivity are 588–700 cm⁻¹ along x; 398–480 cm⁻¹ along y; 423–469 cm⁻¹ along z.

## Error bars

The whole strength is 5770 ± 229 km/mol per formula unit. Worked out again, it changes by 228.4 with the Born charges raised by the program's estimate of their error. With the field's response in HSE06 instead it is 5961 km/mol per formula unit, which the error bar leaves out.

The error bars are numerical, and rounded up. They leave out the functional's own error, which is usually the larger, and all effects of temperature.

## Limits

Widths are assumed. Overtones, combinations, free carriers and the shifts that a powder's grains cause are left out.
